# Inelastic neutron scattering: Pd2SCl6, polymorph S3

The nominal charges in Pd2SCl6 are Pd +4, S -2 and Cl -1.

The phonons here are calculated in the learned interatomic potential that was used for the structure search.

A neutron that creates a phonon loses that phonon's energy, so the scattering at each momentum transfer Q maps the spectrum. For one mode of angular frequency ω and eigenvector e, the strength is |Σ b·exp(−Q·U·Q/2)·(Q·e)/√m|²·(n + 1)·ħ/(2ω). Σ runs over the primitive cell's N atoms, b is the natural element's coherent scattering length in pymatgen's table, U the atom's mean square displacement, m its mass and n the mode's occupation. The dynamical matrix is taken at Q with the atoms' positions in its phases, so e already holds the phase factor through which the atoms interfere. S(Q, E) is the sum of the strengths in an energy bin, averaged over the directions of Q, and divided by N and by the bin's width. Modes under 0.1 THz are left out.

## Polymorph S3

The phonons are the learned potential's, from a supercell of 1836 atoms. In each of 40 shells of Q, 0.25 1/Å thick, 100 vectors were drawn at random. The table gives S(Q, E) in thousandths of fm² per meV and atom, averaged over ranges of Q in 1/Å. Empty rows are skipped. Below the optical modes the scattering comes from few of the vectors, and is the least sure. Warming fills the low modes, but its thermal factor also weakens every one-phonon line, so the warm spectrum can lie under the cold one at high energies.

| Energy (meV) | 20 K, Q 0 to 2 | 20 K, Q 2 to 4 | 20 K, Q 4 to 6 | 20 K, Q 6 to 8 | 20 K, Q 8 to 10 | 300 K, Q 2 to 10 |
| --- | --- | --- | --- | --- | --- | --- |
| 0.0 to 1.7 | 14.7 | 96.3 | 241.0 | 477.8 | 496.0 | 1008.9 |
| 1.7 to 3.4 | 26.1 | 286.6 | 648.2 | 1161.2 | 1552.8 | 1625.3 |
| 3.4 to 5.1 | 34.1 | 310.8 | 739.1 | 1227.3 | 1690.3 | 1131.9 |
| 5.1 to 6.8 | 19.9 | 187.5 | 454.0 | 750.1 | 1006.1 | 606.4 |
| 6.8 to 8.5 | 12.9 | 115.5 | 274.1 | 487.9 | 682.7 | 322.4 |
| 8.5 to 10.2 | 8.4 | 67.6 | 160.8 | 277.9 | 371.7 | 158.3 |
| 10.2 to 12.0 | 12.8 | 84.9 | 212.6 | 353.0 | 516.0 | 188.8 |
| 12.0 to 13.7 | 10.6 | 73.9 | 182.1 | 314.6 | 435.7 | 159.5 |
| 13.7 to 15.4 | 8.5 | 60.3 | 149.2 | 248.6 | 353.9 | 111.5 |
| 15.4 to 17.1 | 6.4 | 46.3 | 109.0 | 192.4 | 276.7 | 82.0 |
| 17.1 to 18.8 | 11.6 | 73.3 | 178.3 | 316.0 | 431.8 | 113.7 |
| 18.8 to 20.5 | 6.2 | 44.8 | 107.9 | 180.9 | 239.3 | 63.0 |
| 20.5 to 22.2 | 8.8 | 61.1 | 143.6 | 244.0 | 336.9 | 83.7 |
| 22.2 to 23.9 | 2.7 | 16.8 | 44.8 | 79.3 | 112.1 | 30.8 |
| 23.9 to 25.6 | 0.9 | 5.8 | 14.7 | 27.2 | 38.3 | 11.3 |
| 27.3 to 29.0 | 1.4 | 9.9 | 20.6 | 33.4 | 50.0 | 7.3 |
| 29.0 to 30.7 | 2.9 | 18.0 | 40.0 | 67.8 | 98.3 | 15.1 |
| 30.7 to 32.4 | 1.0 | 9.3 | 27.0 | 43.3 | 56.0 | 16.3 |
| 32.4 to 34.1 | 1.3 | 12.3 | 27.7 | 45.8 | 70.6 | 17.3 |
| 34.1 to 35.9 | 4.7 | 27.8 | 67.3 | 114.3 | 167.9 | 39.8 |
| 35.9 to 37.6 | 3.6 | 23.4 | 58.4 | 105.7 | 152.4 | 35.3 |
| 37.6 to 39.3 | 1.9 | 14.3 | 37.3 | 65.5 | 90.9 | 22.0 |
| 39.3 to 41.0 | 4.0 | 24.7 | 57.9 | 113.3 | 152.5 | 35.0 |
| 41.0 to 42.7 | 5.3 | 24.8 | 74.8 | 131.5 | 185.4 | 41.1 |
| 42.7 to 44.4 | 2.0 | 8.5 | 28.6 | 49.6 | 71.0 | 16.0 |
| 44.4 to 46.1 | 0.2 | 0.9 | 2.3 | 4.6 | 6.8 | 1.4 |
| 46.1 to 47.8 | 2.3 | 10.2 | 30.0 | 54.7 | 77.4 | 14.5 |
| 59.8 to 61.5 | 0.3 | 1.4 | 3.9 | 5.6 | 8.6 | 1.3 |
| 61.5 to 63.2 | 1.2 | 5.8 | 15.8 | 22.4 | 33.1 | 4.2 |
| 63.2 to 64.9 | 1.1 | 5.7 | 16.3 | 24.4 | 37.6 | 4.2 |
| 64.9 to 66.6 | 0.5 | 2.3 | 6.8 | 10.3 | 15.6 | 2.1 |

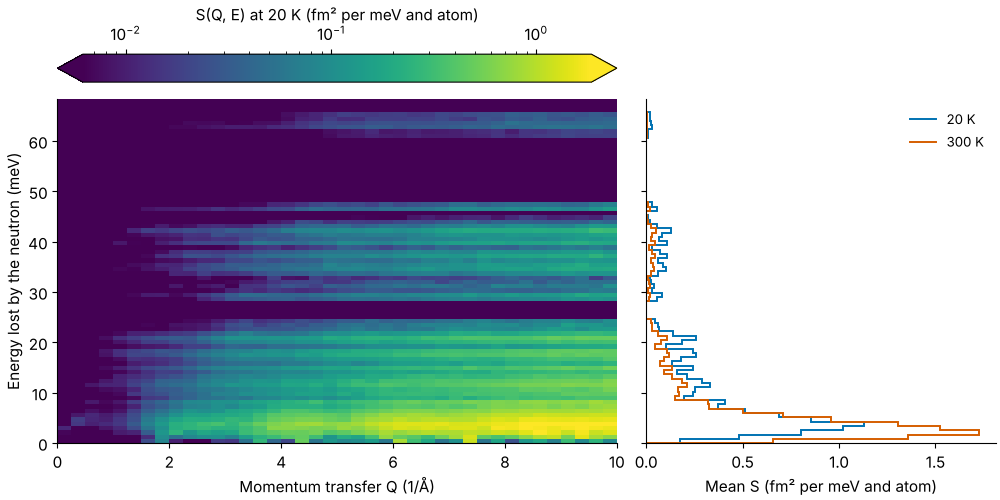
The coherent one-phonon scattering by a powder of S3 at 20 K (left, on a logarithmic scale), and its mean over Q from 2 to 10 1/Å at two temperatures (right). The speckle comes from sampling 100 vectors in each shell of Q.

These are the peaks of the mean spectrum at 20 K. A peak is a bin, 0.85 meV wide, that stands over three combined standard errors above the dip between it and any higher one. The search starts after the first bin that lies wholly above 0.1 THz, and at most the ten highest are listed.

| Energy (meV) | THz | S (fm² per meV and atom) | Standard error of S over ten batches of directions |
| --- | --- | --- | --- |
| 3.8 | 0.93 | 1.1289 | ±0.0168 |
| 8.1 | 1.96 | 0.4082 | ±0.0080 |
| 11.5 | 2.79 | 0.3325 | ±0.0043 |
| 14.9 | 3.61 | 0.2450 | ±0.0030 |
| 17.5 | 4.23 | 0.2591 | ±0.0038 |
| 20.9 | 5.06 | 0.2565 | ±0.0043 |
| 34.6 | 8.36 | 0.1001 | ±0.0015 |
| 37.1 | 8.98 | 0.1083 | ±0.0013 |
| 39.7 | 9.60 | 0.1077 | ±0.0018 |
| 42.3 | 10.22 | 0.1278 | ±0.0020 |

## Limits

As a test, six supercells were drawn from the harmonic phonons' own distribution of displacements, with zero-point motion. This is the rms force that the harmonic constants miss in them, as a share of the whole, at the first of 100, 300 and 600 K where it passes 40%. The test's supercell is smaller than the phonons', and has harmonic constants of its own. A large share need not shift an element's mean frequency much.

| T (K) | All atoms of S3 | S | Cl | Pd |
| --- | --- | --- | --- | --- |
| 300 | 39% | 42% | 44% | 24% |
| 600 | 50% | 53% | 57% | 30% |

The bars cover the sampling alone. Incoherent scattering, absorption, scattering by several phonons and the modes' widths are left out, as is which Q and E an instrument can reach. In S3 50% of the rms force at 600 K isn't harmonic, so its values at that temperature and above are rough. For Cl in S3 44% of the rms force isn't harmonic at 300 K, so that element's motion is rough from there. No separate long-range electric term is added to the phonons, so the splitting of longitudinal from transverse optical modes is missing at Γ and rough near it.
